# The orderings of CeCr2AgO8 on framework F1

The nominal charges in CeCr2AgO8 are Ce +3, Cr +6, Ag +1 and O -2. This lists ways in which its elements can be arranged on one framework, each relaxed, atoms and cell together. These energies come from a learned interatomic potential, not from DFT, and are for static structures at zero pressure.

Framework F1 was taken from state S2. In its cell of 48 atoms, Ag and Ce share sites, which gives 70 arrangements. With the shared sites taken as alike it has space group I41/a, and 16 symmetry operations map the cell on itself. Symmetry leaves 8 distinct ones, and all were relaxed.

The mean cell, in Å and degrees: a 7.231, b 10.016, c 9.995, α 92.4, β 68.9, γ 68.7
Its other atoms, in fractional coordinates:
Cr 0.249 0.188 0.063
Cr 0.250 0.062 0.687
Cr 0.751 0.437 0.812
Cr 0.749 0.313 0.438
Cr 0.250 0.687 0.563
Cr 0.250 0.562 0.187
Cr 0.750 0.938 0.313
Cr 0.751 0.811 0.936
O 0.735 0.924 0.481
O 0.354 0.170 0.734
O 0.109 0.357 0.049
O 0.992 0.110 0.796
O 0.768 0.823 0.768
O 0.389 0.394 0.199
O 0.146 0.080 0.016
O 0.506 0.142 0.956
O 0.235 0.673 0.731
O 0.853 0.421 0.486
O 0.611 0.106 0.301
O 0.489 0.361 0.547
O 0.268 0.574 0.018
O 0.888 0.145 0.450
O 0.646 0.330 0.766
O 0.010 0.391 0.705
O 0.732 0.426 0.980
O 0.352 0.670 0.234
O 0.113 0.855 0.551
O 0.991 0.609 0.295
O 0.766 0.326 0.271
O 0.389 0.894 0.699
O 0.145 0.580 0.516
O 0.509 0.640 0.455
O 0.231 0.177 0.232
O 0.853 0.920 0.983
O 0.612 0.605 0.799
O 0.494 0.858 0.045
O 0.267 0.075 0.519
O 0.891 0.642 0.949
O 0.646 0.830 0.266
O 0.008 0.890 0.204
The shared sites:
1 0.749 0.688 0.562
2 0.751 0.062 0.688
3 0.251 0.437 0.813
4 0.249 0.814 0.938
5 0.750 0.186 0.063
6 0.749 0.564 0.187
7 0.249 0.938 0.312
8 0.251 0.312 0.437

Each line gives the elements on the shared sites in that order, the space group before relaxing if it isn't P1, the number of arrangements that symmetry makes the same as this one, the relaxed volume in Å³/atom, and the energy in meV per atom above the lowest state of CeCr2AgO8 that the search found. 

Ce Ce Ce Ag Ag Ag Ag Ce, P-1, ×8, 12.87, +7.1
Ag Ce Ag Ce Ag Ce Ag Ce, I-4, ×2, 12.77, +6.4
Ce Ce Ce Ce Ag Ag Ag Ag, ×8, 12.91, +6.5
Ag Ce Ce Ce Ag Ag Ce Ag, ×8, 12.85, +5.1
Ag Ce Ce Ag Ag Ag Ce Ce, C2, ×8, 12.84, +4.1
Ce Ce Ag Ce Ag Ag Ag Ce, ×16, 12.85, +5.2
Ag Ce Ce Ce Ag Ag Ag Ce, ×16, 12.82, +5.8
Ce Ag Ag Ce Ce Ag Ag Ce, P-1, ×4, 12.81, +1.0

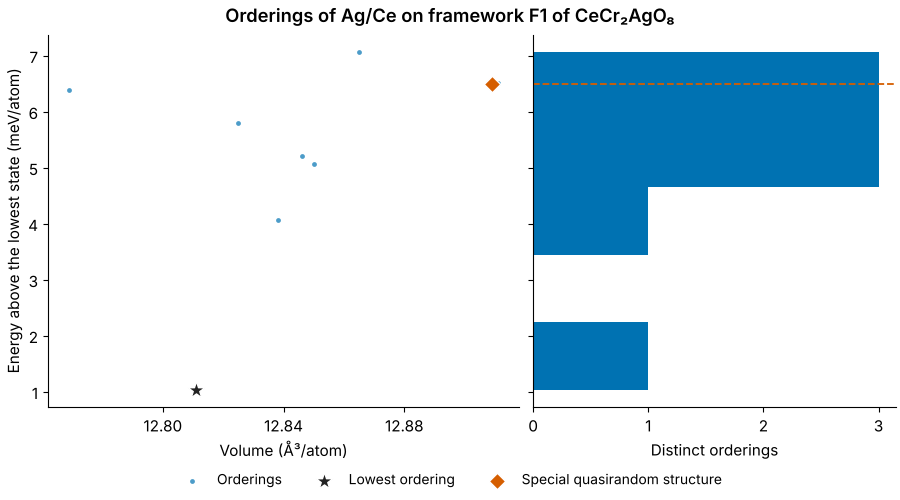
The 8 distinct orderings of Ag/Ce in the 48-atom cell of framework F1 lie from +1.0 to +7.1 meV/atom once relaxed. The special quasirandom structure lies at +6.5. The mean over all arrangements is +5.4.
